# The search for the structures of Ca2GaBr3O10

The nominal charges in Ca2GaBr3O10 are Ca +2, Ga +1, Br +5 and O -2. A search relaxed 43522 starts, in cells of up to 64 atoms, and found 4954 distinct states, numbered from the lowest. These energies come from a learned interatomic potential, not from DFT, and are for static structures at zero pressure. They are in meV per atom above the lowest state. A structure is given by its space group, its conventional cell in Å and degrees, and one atom of each site, with its Wyckoff position and fractional coordinates. Wave vectors and meshes refer to the primitive cell that was calculated, which isn't always the one printed. An atom's neighbours are those within 1.2 times the distance of its nearest, with each distance scaled by the two atoms' covalent radii, and any within the sum of those radii.

## The course of the search

Of the states, 63 lie within 5 meV/atom of the lowest, 69 within 10, 180 within 25, 1058 within 50 and 2965 within 100. After the first search, 3 more lineages each began from starts of their own, and then all were merged. Before the merger the first search ended at +0.3 meV/atom, and the others at +8.6, 0.0 and +19.3. No start reached the lowest state directly: it came from changing or reordering another. Within 50 meV/atom of it, starts reached 1058 states, 671 of them only once and 72 twice. By the Chao1 estimate about 3079 more in that range were missed.

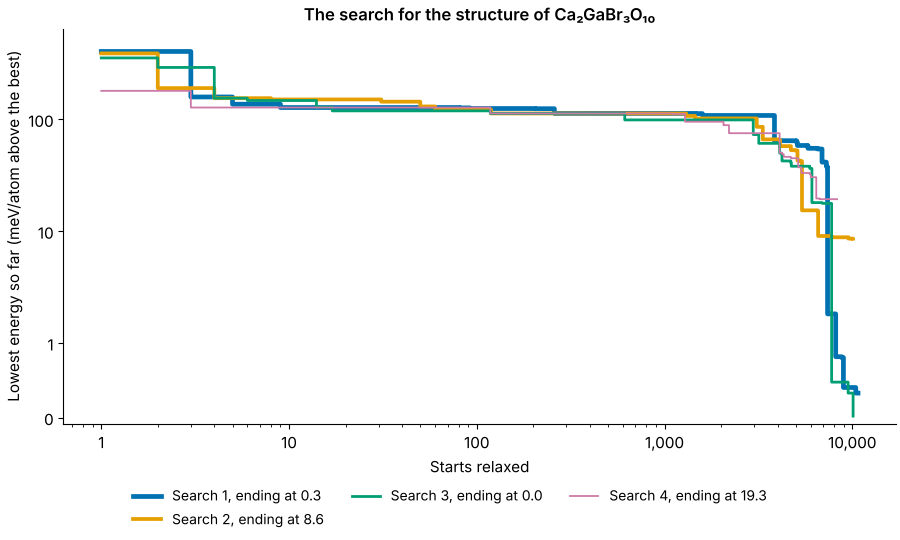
The lowest energy against the number of starts in 4 independent searches, which ended at 0.3, 8.6, 0.0 and 19.3 meV/atom above the lowest state. They were then merged, and 3,960 more starts, not shown, found nothing lower. The energy axis is linear up to 1 meV/atom and logarithmic above.

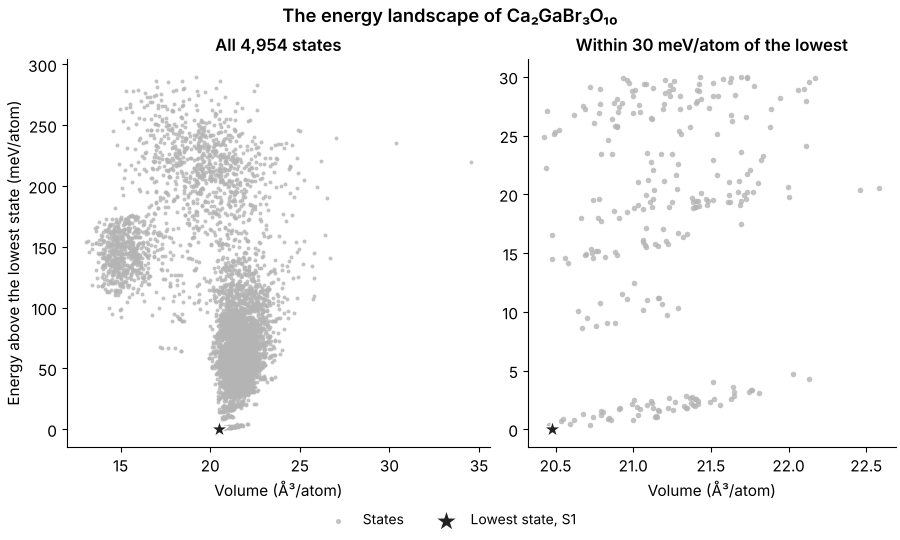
The energy and volume of the 4,954 states that the search relaxed fully, of which 261 lie within 30 meV/atom of the lowest. The lowest, S1, has space group P1 and 20.48 Å³/atom. Only the lower starts were followed to the end, so high states are under-counted.

## The low-lying structures

S1, with 32 atoms in the cell that was calculated:
P1; a 5.504, b 8.390, c 15.266, α 81.9, β 80.7, γ 71.1
Ca 0.763 0.496 0.549
Ca 0.432 0.157 0.549
Ca 0.044 0.825 0.559
Ca 0.924 0.863 0.349
Ga 0.881 0.227 0.411
Ga 0.257 0.477 0.412
Br 0.884 0.146 0.650
Br 0.526 0.810 0.640
Br 0.936 0.201 0.257
Br 0.223 0.472 0.650
Br 0.417 0.856 0.397
Br 0.261 0.558 0.257
O 0.041 0.681 0.874
O 0.649 0.484 0.821
O 0.978 0.109 0.013
O 0.857 0.575 0.093
O 0.384 0.282 0.071
O 0.442 0.779 0.968
O 0.735 0.899 0.176
O 0.338 0.074 0.811
O 0.809 0.467 0.061
O 0.878 0.044 0.971
O 0.928 0.790 0.822
O 0.831 0.383 0.853
O 0.416 0.147 0.857
O 0.529 0.919 0.152
O 0.383 0.365 0.000
O 0.304 0.739 0.031
O 0.573 0.388 0.454
O 0.007 0.652 0.462
O 0.117 0.300 0.454
O 0.816 0.033 0.462
Ca has 2 or 3 O at 2.28–2.51 Å; Ga has 3 O at 1.82–1.88 Å; O–O contacts of 1.20–1.21 Å.
Volume 20.48 Å³/atom. Energy 0.0 meV/atom.
By those neighbours, the Ca polyhedra share corners and edges with one another and form sheets; the Ga polyhedra share corners with one another and form chains; no two Br share an anion. All the bonds between cations and anions together form isolated groups and sheets.

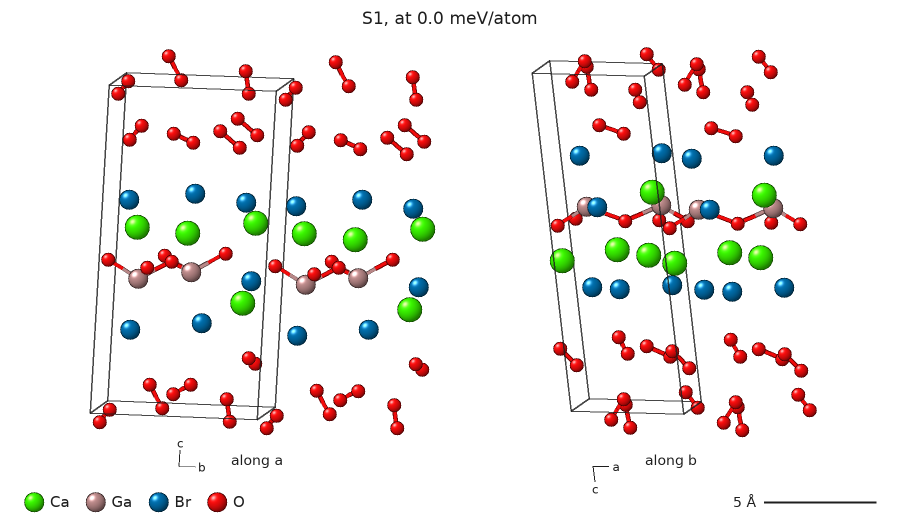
S1, at 0.0 meV/atom, seen along a (left) and along b (right), with its conventional cell outlined. The bonds of Ca are left out.

S2, with 32 atoms in the cell that was calculated:
P1; a 5.508, b 8.393, c 15.158, α 83.6, β 82.0, γ 71.0
Ca 0.787 0.512 0.549
Ca 0.455 0.173 0.548
Ca 0.068 0.842 0.559
Ca 0.939 0.870 0.348
Ga 0.898 0.237 0.411
Ga 0.274 0.487 0.411
Br 0.912 0.166 0.649
Br 0.555 0.831 0.640
Br 0.949 0.204 0.256
Br 0.249 0.492 0.649
Br 0.435 0.865 0.397
Br 0.273 0.561 0.256
O 0.990 0.708 0.872
O 0.647 0.492 0.819
O 0.028 0.103 0.019
O 0.856 0.571 0.094
O 0.397 0.286 0.064
O 0.431 0.756 0.972
O 0.740 0.902 0.172
O 0.340 0.134 0.820
O 0.811 0.461 0.061
O 0.908 0.051 0.975
O 0.082 0.795 0.818
O 0.825 0.395 0.855
O 0.533 0.049 0.852
O 0.534 0.923 0.146
O 0.377 0.346 0.988
O 0.290 0.718 0.034
O 0.593 0.400 0.453
O 0.027 0.664 0.461
O 0.136 0.312 0.453
O 0.836 0.045 0.461
Ca has 2 or 3 O at 2.28–2.51 Å; Ga has 3 O at 1.82–1.88 Å; O–O contacts of 1.20–1.21 Å.
Volume 20.46 Å³/atom. Energy +0.3 meV/atom.
By those neighbours, the Ca polyhedra share corners and edges with one another and form sheets; the Ga polyhedra share corners with one another and form chains; no two Br share an anion. All the bonds between cations and anions together form isolated groups and sheets.

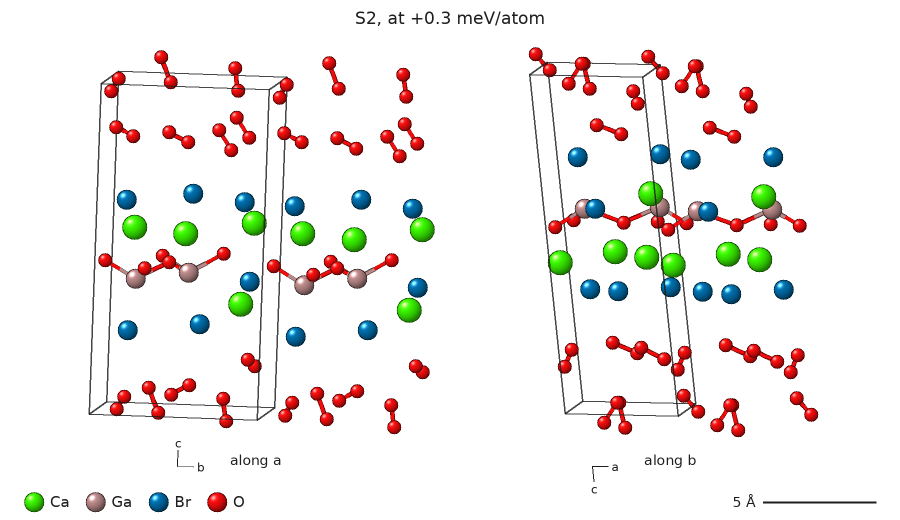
S2, at +0.3 meV/atom, seen along a (left) and along b (right), with its conventional cell outlined. The bonds of Ca are left out.

S3, with 32 atoms in the cell that was calculated:
P1; a 5.508, b 8.379, c 15.513, α 81.3, β 80.0, γ 71.0
Ca 0.152 0.388 0.564
Ca 0.871 0.059 0.555
Ca 0.037 0.429 0.357
Ca 0.540 0.721 0.555
Ga 0.992 0.792 0.419
Ga 0.368 0.042 0.419
Br 0.047 0.771 0.267
Br 0.632 0.372 0.644
Br 0.990 0.708 0.654
Br 0.327 0.034 0.654
Br 0.377 0.124 0.266
Br 0.530 0.421 0.403
O 0.056 0.678 0.998
O 0.209 0.295 0.845
O 0.547 0.842 0.101
O 0.877 0.468 0.183
O 0.420 0.304 0.039
O 0.487 0.733 0.855
O 0.948 0.033 0.071
O 0.831 0.997 0.836
O 0.821 0.375 0.143
O 0.472 0.743 0.072
O 0.969 0.604 0.956
O 0.998 0.355 0.821
O 0.675 0.009 0.902
O 0.071 0.079 0.006
O 0.550 0.365 0.982
O 0.433 0.645 0.812
O 0.683 0.953 0.461
O 0.117 0.216 0.468
O 0.228 0.864 0.460
O 0.926 0.597 0.469
Ca has 2 or 3 O at 2.28–2.51 Å; Ga has 3 O at 1.82–1.88 Å; O–O contacts of 1.20–1.21 Å.
Volume 20.72 Å³/atom. Energy +0.4 meV/atom.
By those neighbours, the Ca polyhedra share corners and edges with one another and form sheets; the Ga polyhedra share corners with one another and form chains; no two Br share an anion. All the bonds between cations and anions together form isolated groups and sheets.

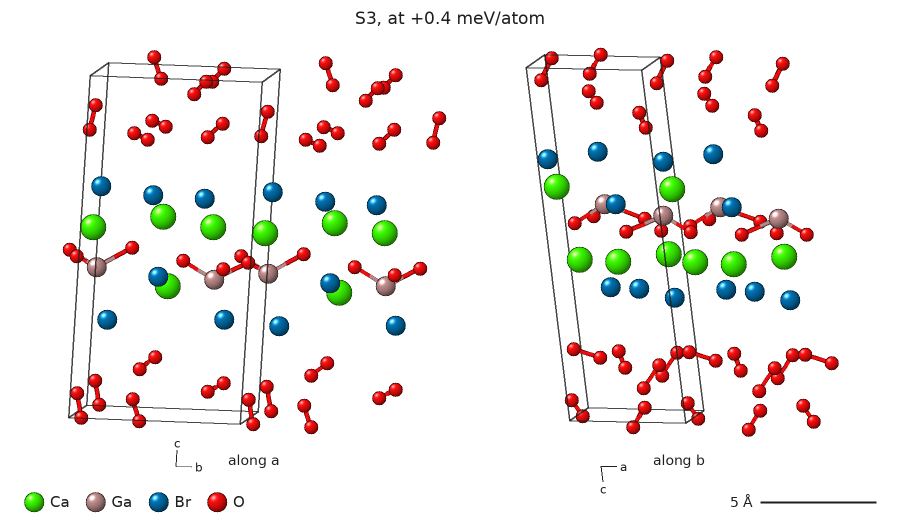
S3, at +0.4 meV/atom, seen along a (left) and along b (right), with its conventional cell outlined. The bonds of Ca are left out.

S4, with 32 atoms in the cell that was calculated:
P1; a 5.505, b 8.384, c 15.138, α 86.8, β 85.9, γ 71.1
Ca 0.854 0.958 0.065
Ca 0.798 0.640 0.866
Ca 0.568 0.626 0.075
Ca 0.186 0.297 0.065
Ga 0.808 0.260 0.928
Ga 0.432 0.010 0.928
Br 0.343 0.957 0.165
Br 0.678 0.283 0.165
Br 0.507 0.966 0.775
Br 0.043 0.621 0.156
Br 0.279 0.634 0.914
Br 0.833 0.324 0.775
O 0.426 0.295 0.535
O 0.287 0.654 0.661
O 0.098 0.297 0.332
O 0.468 0.521 0.378
O 0.805 0.504 0.560
O 0.983 0.116 0.541
O 0.926 0.531 0.494
O 0.979 0.025 0.606
O 0.468 0.851 0.482
O 0.846 0.975 0.347
O 0.571 0.898 0.539
O 0.001 0.851 0.378
O 0.270 0.188 0.366
O 0.558 0.603 0.325
O 0.378 0.282 0.614
O 0.074 0.663 0.690
O 0.094 0.089 0.970
O 0.550 0.177 0.970
O 0.655 0.823 0.979
O 0.846 0.442 0.979
Ca has 2 or 3 O at 2.28–2.51 Å; Ga has 3 O at 1.82–1.88 Å; O–O contacts of 1.20–1.21 Å.
Volume 20.59 Å³/atom. Energy +0.5 meV/atom.
By those neighbours, the Ca polyhedra share corners and edges with one another and form sheets; the Ga polyhedra share corners with one another and form chains; no two Br share an anion. All the bonds between cations and anions together form isolated groups and sheets.

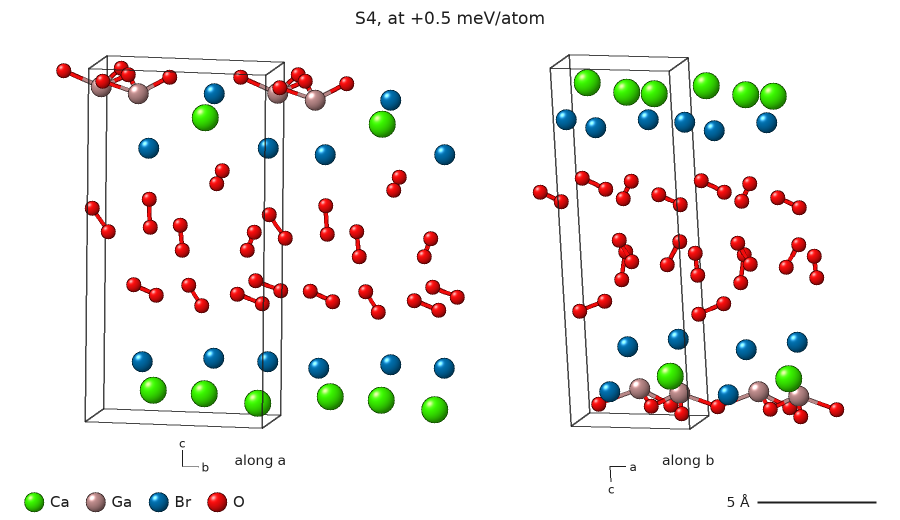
S4, at +0.5 meV/atom, seen along a (left) and along b (right), with its conventional cell outlined. The bonds of Ca are left out.

S5, with 32 atoms in the cell that was calculated:
P1; a 5.512, b 8.389, c 15.592, α 74.9, β 86.8, γ 70.8
Ca 0.908 0.255 0.419
Ca 0.525 0.920 0.430
Ca 0.123 0.150 0.629
Ca 0.194 0.580 0.430
Ga 0.762 0.556 0.567
Ga 0.138 0.806 0.567
Br 0.823 0.425 0.721
Br 0.388 0.297 0.338
Br 0.687 0.639 0.330
Br 0.026 0.963 0.330
Br 0.153 0.781 0.720
Br 0.607 0.173 0.579
O 0.590 0.027 0.100
O 0.252 0.800 0.127
O 0.534 0.739 0.941
O 0.841 0.291 0.976
O 0.416 0.095 0.797
O 0.261 0.478 0.937
O 0.967 0.989 0.887
O 0.898 0.373 0.174
O 0.020 0.185 0.022
O 0.667 0.686 0.884
O 0.496 0.095 0.158
O 0.139 0.698 0.158
O 0.736 0.489 0.124
O 0.945 0.886 0.955
O 0.387 0.169 0.855
O 0.245 0.480 0.015
O 0.882 0.746 0.525
O 0.180 0.016 0.516
O 0.426 0.658 0.524
O 0.989 0.397 0.516
Ca has 2 or 3 O at 2.27–2.51 Å; Ga has 3 O at 1.82–1.88 Å; O–O contacts of 1.20–1.21 Å.
Volume 20.54 Å³/atom. Energy +0.7 meV/atom.
By those neighbours, the Ca polyhedra share corners and edges with one another and form sheets; the Ga polyhedra share corners with one another and form chains; no two Br share an anion. All the bonds between cations and anions together form isolated groups and sheets.

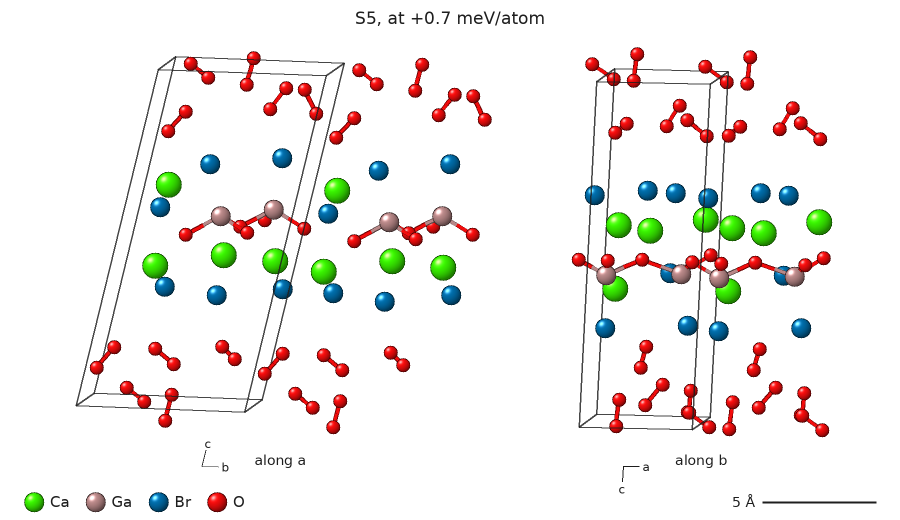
S5, at +0.7 meV/atom, seen along a (left) and along b (right), with its conventional cell outlined. The bonds of Ca are left out.

S6, with 32 atoms in the cell that was calculated:
P1; a 5.510, b 8.372, c 15.406, α 82.4, β 79.9, γ 71.1
Ca 0.841 0.042 0.936
Ca 0.339 0.341 0.134
Ca 0.230 0.373 0.925
Ca 0.510 0.703 0.934
Ga 0.009 0.725 0.071
Ga 0.386 0.975 0.072
Br 0.394 0.051 0.835
Br 0.055 0.724 0.836
Br 0.325 0.003 0.224
Br 0.751 0.385 0.843
Br 0.849 0.345 0.085
Br 0.992 0.649 0.224
O 0.479 0.445 0.361
O 0.716 0.026 0.458
O 0.311 0.367 0.588
O 0.843 0.162 0.630
O 0.035 0.269 0.386
O 0.767 0.515 0.523
O 0.164 0.188 0.442
O 0.881 0.603 0.476
O 0.255 0.812 0.521
O 0.603 0.729 0.680
O 0.300 0.785 0.443
O 0.698 0.829 0.636
O 0.263 0.444 0.653
O 0.034 0.076 0.662
O 0.543 0.349 0.303
O 0.744 0.973 0.387
O 0.151 0.901 0.029
O 0.695 0.812 0.029
O 0.453 0.168 0.021
O 0.262 0.549 0.022
Ca has 2 or 3 O at 2.27–2.51 Å; Ga has 3 O at 1.82–1.88 Å; O–O contacts of 1.21 Å.
Volume 20.62 Å³/atom. Energy +0.8 meV/atom.
By those neighbours, the Ca polyhedra share corners and edges with one another and form sheets; the Ga polyhedra share corners with one another and form chains; no two Br share an anion. All the bonds between cations and anions together form isolated groups and sheets.

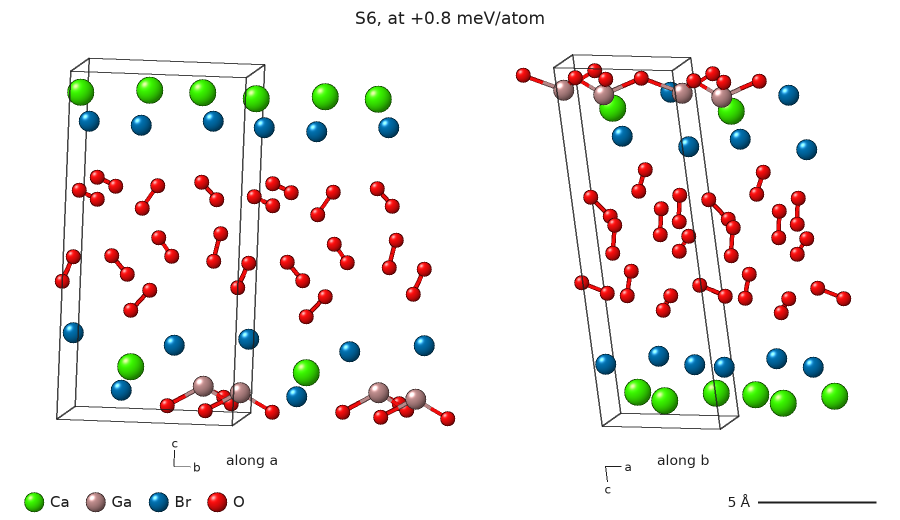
S6, at +0.8 meV/atom, seen along a (left) and along b (right), with its conventional cell outlined. The bonds of Ca are left out.

S7, with 32 atoms in the cell that was calculated:
P1; a 5.505, b 8.380, c 15.396, α 84.6, β 85.3, γ 71.0
Ca 0.512 0.210 0.921
Ca 0.127 0.879 0.932
Ca 0.795 0.540 0.932
Ca 0.675 0.182 0.127
Ga 0.329 0.565 0.067
Ga 0.705 0.815 0.067
Br 0.012 0.222 0.841
Br 0.680 0.848 0.218
Br 0.653 0.884 0.833
Br 0.316 0.560 0.833
Br 0.171 0.186 0.079
Br 0.353 0.489 0.218
O 0.917 0.169 0.292
O 0.261 0.859 0.414
O 0.649 0.301 0.633
O 0.161 0.941 0.677
O 0.697 0.895 0.492
O 0.165 0.204 0.515
O 0.780 0.968 0.541
O 0.282 0.255 0.455
O 0.670 0.513 0.465
O 0.933 0.588 0.641
O 0.786 0.551 0.401
O 0.099 0.563 0.583
O 0.512 0.236 0.677
O 0.323 0.839 0.635
O 0.809 0.184 0.363
O 0.169 0.771 0.379
O 0.459 0.740 0.026
O 0.004 0.651 0.025
O 0.760 0.006 0.017
O 0.568 0.388 0.017
Ca has 2 or 3 O at 2.27–2.52 Å; Ga has 3 O at 1.82–1.88 Å; O–O contacts of 1.21 Å.
Volume 20.86 Å³/atom. Energy +0.8 meV/atom.
By those neighbours, the Ca polyhedra share corners and edges with one another and form sheets; the Ga polyhedra share corners with one another and form chains; no two Br share an anion. All the bonds between cations and anions together form isolated groups and sheets.

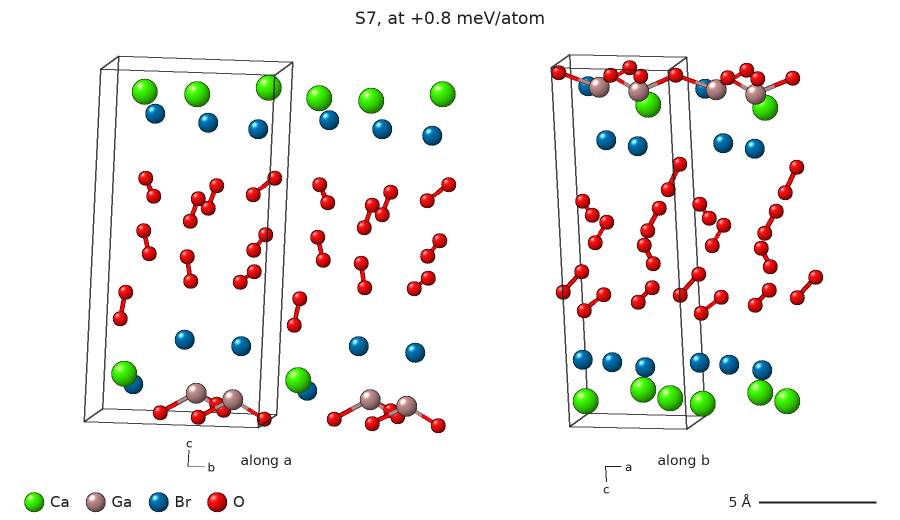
S7, at +0.8 meV/atom, seen along a (left) and along b (right), with its conventional cell outlined. The bonds of Ca are left out.

S8, with 32 atoms in the cell that was calculated:
P1; a 5.504, b 8.395, c 15.719, α 78.8, β 83.1, γ 70.9
Ca 0.122 0.654 0.425
Ca 0.505 0.981 0.435
Ca 0.890 0.588 0.630
Ca 0.835 0.320 0.435
Ga 0.255 0.232 0.569
Ga 0.880 0.982 0.569
Br 0.176 0.238 0.719
Br 0.648 0.679 0.345
Br 0.349 0.345 0.337
Br 0.013 0.020 0.337
Br 0.855 0.880 0.719
Br 0.410 0.603 0.582
O 0.494 0.399 0.018
O 0.140 0.729 0.188
O 0.730 0.015 0.924
O 0.611 0.531 0.801
O 0.909 0.604 0.954
O 0.110 0.176 0.000
O 0.314 0.881 0.876
O 0.571 0.061 0.180
O 0.394 0.529 0.822
O 0.657 0.158 0.884
O 0.458 0.445 0.088
O 0.266 0.809 0.142
O 0.649 0.008 0.112
O 0.319 0.805 0.950
O 0.877 0.645 0.025
O 0.062 0.217 0.071
O 0.139 0.076 0.528
O 0.843 0.814 0.519
O 0.595 0.165 0.528
O 0.033 0.433 0.520
Ca has 2 or 3 O at 2.28–2.51 Å; Ga has 3 O at 1.82–1.88 Å; O–O contacts of 1.20–1.21 Å.
Volume 21.00 Å³/atom. Energy +0.8 meV/atom.
By those neighbours, the Ca polyhedra share corners and edges with one another and form sheets; the Ga polyhedra share corners with one another and form chains; no two Br share an anion. All the bonds between cations and anions together form isolated groups and sheets.

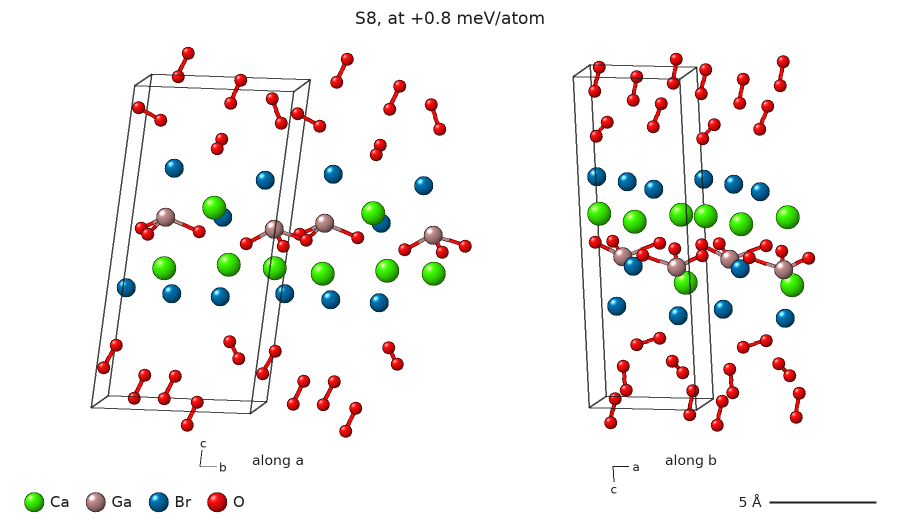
S8, at +0.8 meV/atom, seen along a (left) and along b (right), with its conventional cell outlined. The bonds of Ca are left out.

S9, with 32 atoms in the cell that was calculated:
P1; a 5.505, b 8.385, c 15.634, α 98.2, β 99.8, γ 108.9
Ca 0.441 0.635 0.582
Ca 0.050 0.960 0.572
Ca 0.493 0.548 0.373
Ca 0.719 0.299 0.572
Ga 0.181 0.199 0.435
Ga 0.556 0.949 0.434
Br 0.125 0.190 0.281
Br 0.985 0.668 0.663
Br 0.292 0.335 0.672
Br 0.630 0.008 0.672
Br 0.448 0.831 0.281
Br 0.015 0.570 0.421
O 0.677 0.842 0.879
O 0.241 0.036 0.837
O 0.817 0.457 0.171
O 0.823 0.831 0.118
O 0.430 0.062 0.105
O 0.277 0.572 0.054
O 0.960 0.170 0.040
O 0.907 0.418 0.836
O 0.886 0.745 0.064
O 0.628 0.463 0.199
O 0.463 0.736 0.874
O 0.258 0.173 0.879
O 0.840 0.518 0.881
O 0.828 0.219 0.987
O 0.374 0.968 0.033
O 0.368 0.490 0.008
O 0.334 0.047 0.477
O 0.638 0.785 0.485
O 0.877 0.135 0.477
O 0.447 0.404 0.485
Ca has 2 or 3 O at 2.28–2.51 Å; Ga has 3 O at 1.82–1.88 Å; O–O contacts of 1.20–1.21 Å.
Volume 20.55 Å³/atom. Energy +0.8 meV/atom.
By those neighbours, the Ca polyhedra share corners and edges with one another and form sheets; the Ga polyhedra share corners with one another and form chains; no two Br share an anion. All the bonds between cations and anions together form isolated groups and sheets.

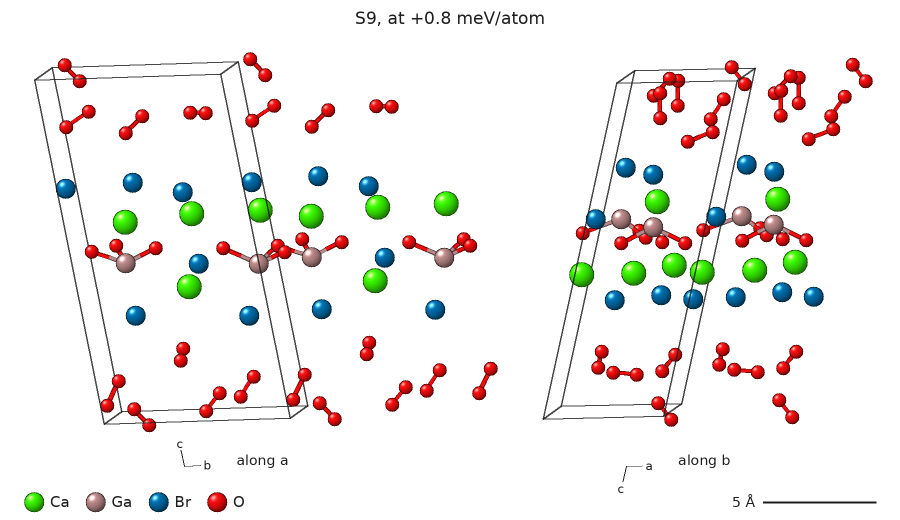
S9, at +0.8 meV/atom, seen along a (left) and along b (right), with its conventional cell outlined. The bonds of Ca are left out.

S10, with 32 atoms in the cell that was calculated:
P1; a 5.506, b 8.383, c 15.401, α 84.0, β 84.3, γ 71.0
Ca 0.075 0.372 0.560
Ca 0.406 0.710 0.560
Ca 0.788 0.039 0.570
Ca 0.026 0.070 0.364
Ga 0.033 0.685 0.425
Ga 0.658 0.435 0.425
Br 0.261 0.028 0.650
Br 0.505 0.061 0.411
Br 0.063 0.762 0.274
Br 0.559 0.364 0.659
Br 0.897 0.688 0.659
Br 0.739 0.404 0.274
O 0.118 0.387 0.864
O 0.482 0.614 0.876
O 0.082 0.964 0.054
O 0.122 0.438 0.069
O 0.605 0.719 0.106
O 0.614 0.246 0.972
O 0.312 0.103 0.194
O 0.766 0.009 0.813
O 0.227 0.530 0.093
O 0.114 0.930 0.978
O 0.043 0.295 0.826
O 0.327 0.701 0.826
O 0.605 0.969 0.860
O 0.529 0.085 0.164
O 0.678 0.777 0.037
O 0.719 0.320 0.011
O 0.317 0.510 0.467
O 0.879 0.244 0.475
O 0.773 0.599 0.467
O 0.070 0.863 0.475
Ca has 2 or 3 O at 2.27–2.51 Å; Ga has 3 O at 1.82–1.88 Å; O–O contacts of 1.20–1.21 Å.
Volume 20.84 Å³/atom. Energy +0.9 meV/atom.
By those neighbours, the Ca polyhedra share corners and edges with one another and form sheets; the Ga polyhedra share corners with one another and form chains; no two Br share an anion. All the bonds between cations and anions together form isolated groups and sheets.

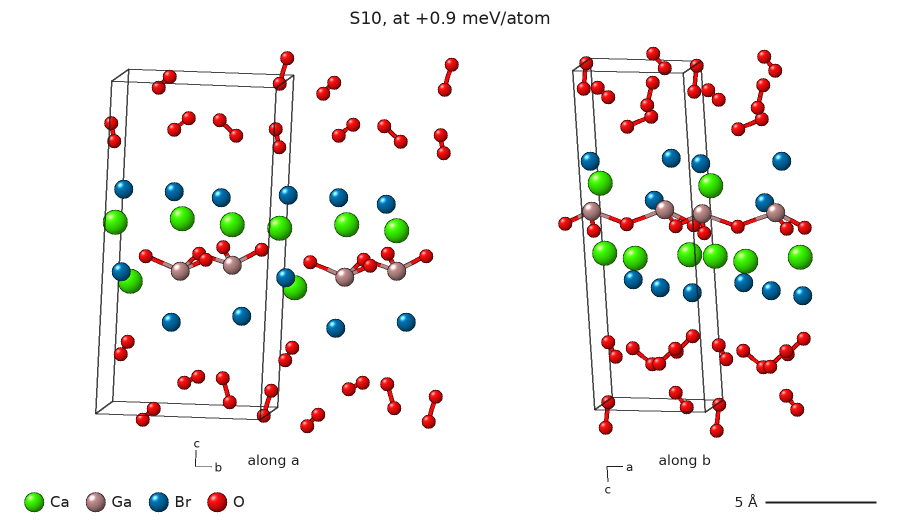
S10, at +0.9 meV/atom, seen along a (left) and along b (right), with its conventional cell outlined. The bonds of Ca are left out.

S11, with 32 atoms in the cell that was calculated:
P1; a 5.507, b 8.375, c 15.628, α 100.8, β 91.2, γ 108.9
Ca 0.088 0.998 0.066
Ca 0.420 0.660 0.067
Ca 0.458 0.249 0.871
Ca 0.706 0.332 0.077
Ga 0.829 0.648 0.932
Ga 0.453 0.898 0.931
Br 0.602 0.032 0.166
Br 0.415 0.891 0.780
Br 0.941 0.706 0.165
Br 0.239 0.365 0.156
Br 0.981 0.266 0.919
Br 0.742 0.532 0.780
O 0.144 0.195 0.707
O 0.759 0.852 0.584
O 0.132 0.137 0.329
O 0.657 0.839 0.363
O 0.298 0.878 0.509
O 0.804 0.193 0.487
O 0.189 0.935 0.460
O 0.717 0.257 0.549
O 0.320 0.498 0.529
O 0.907 0.470 0.351
O 0.238 0.553 0.595
O 0.843 0.536 0.418
O 0.330 0.243 0.365
O 0.472 0.713 0.333
O 0.218 0.196 0.635
O 0.863 0.769 0.618
O 0.715 0.835 0.973
O 0.171 0.746 0.973
O 0.419 0.103 0.981
O 0.610 0.485 0.981
Ca has 2 or 3 O at 2.27–2.51 Å; Ga has 3 O at 1.82–1.88 Å; O–O contacts of 1.21 Å.
Volume 20.85 Å³/atom. Energy +1.0 meV/atom.
By those neighbours, the Ca polyhedra share corners and edges with one another and form sheets; the Ga polyhedra share corners with one another and form chains; no two Br share an anion. All the bonds between cations and anions together form isolated groups and sheets.

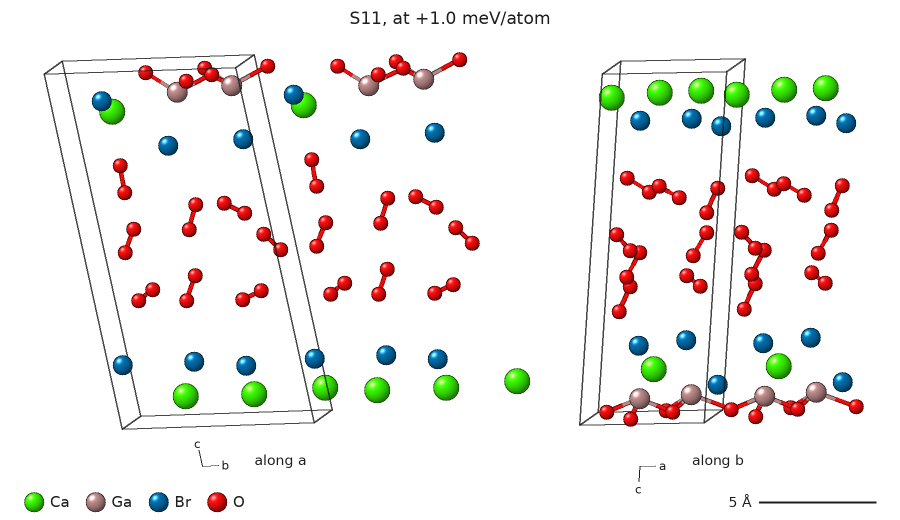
S11, at +1.0 meV/atom, seen along a (left) and along b (right), with its conventional cell outlined. The bonds of Ca are left out.

S12, with 64 atoms in the cell that was calculated:
P1; a 8.385, b 11.007, c 15.649, α 91.1, β 96.1, γ 109.2
Ca 0.629 0.130 0.567
Ca 0.958 0.486 0.557
Ca 0.581 0.014 0.364
Ca 0.296 0.321 0.557
Ca 0.629 0.630 0.567
Ca 0.957 0.986 0.557
Ca 0.581 0.514 0.364
Ca 0.296 0.821 0.558
Ga 0.220 0.009 0.424
Ga 0.971 0.197 0.424
Ga 0.221 0.510 0.424
Ga 0.971 0.697 0.424
Br 0.239 0.499 0.275
Br 0.648 0.392 0.646
Br 0.312 0.074 0.654
Br 0.988 0.242 0.654
Br 0.883 0.159 0.275
Br 0.591 0.274 0.411
Br 0.238 0.997 0.275
Br 0.647 0.892 0.646
Br 0.311 0.573 0.654
Br 0.987 0.742 0.655
Br 0.883 0.658 0.275
Br 0.594 0.775 0.410
O 0.128 0.330 0.886
O 0.538 0.303 0.925
O 0.741 0.024 0.049
O 0.136 0.224 0.093
O 0.318 0.513 0.062
O 0.902 0.407 0.099
O 0.542 0.377 0.193
O 0.703 0.179 0.807
O 0.151 0.121 0.076
O 0.681 0.107 0.065
O 0.123 0.219 0.883
O 0.493 0.336 0.989
O 0.713 0.108 0.864
O 0.535 0.269 0.174
O 0.314 0.017 0.870
O 0.913 0.405 0.022
O 0.061 0.367 0.465
O 0.797 0.086 0.473
O 0.149 0.139 0.465
O 0.417 0.491 0.473
O 0.031 0.659 0.900
O 0.411 0.773 0.849
O 0.725 0.615 0.058
O 0.189 0.820 0.071
O 0.336 0.016 0.947
O 0.934 0.927 0.916
O 0.535 0.875 0.196
O 0.680 0.645 0.807
O 0.141 0.720 0.107
O 0.776 0.723 0.033
O 0.021 0.567 0.854
O 0.522 0.820 0.907
O 0.606 0.562 0.852
O 0.549 0.778 0.166
O 0.337 0.580 0.001
O 0.924 0.923 0.839
O 0.061 0.866 0.465
O 0.798 0.585 0.473
O 0.150 0.639 0.465
O 0.416 0.990 0.473
Ca has 2 or 3 O at 2.27–2.51 Å; Ga has 3 O at 1.82–1.88 Å; O–O contacts of 1.20–1.21 Å.
Volume 21.16 Å³/atom. Energy +1.0 meV/atom.
By those neighbours, the Ca polyhedra share corners and edges with one another and form sheets; the Ga polyhedra share corners with one another and form chains; no two Br share an anion. All the bonds between cations and anions together form isolated groups and sheets.

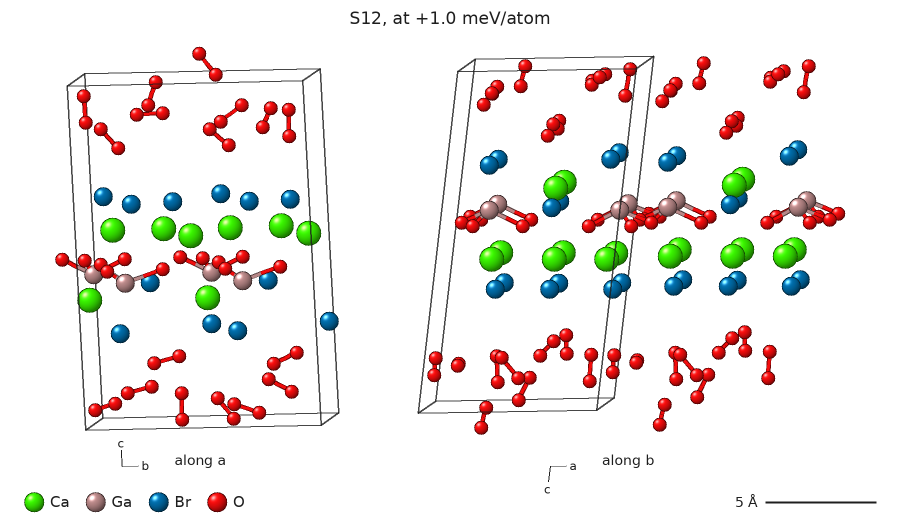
S12, at +1.0 meV/atom, seen along a (left) and along b (right), with its conventional cell outlined. The bonds of Ca are left out.

S13, with 32 atoms in the cell that was calculated:
P1; a 5.502, b 8.378, c 15.400, α 81.5, β 85.0, γ 71.1
Ca 0.841 0.572 0.934
Ca 0.237 0.194 0.131
Ca 0.458 0.245 0.923
Ca 0.172 0.911 0.933
Ga 0.600 0.835 0.069
Ga 0.224 0.584 0.070
Br 0.342 0.603 0.835
Br 0.681 0.929 0.835
Br 0.530 0.852 0.221
Br 0.981 0.264 0.843
Br 0.754 0.208 0.082
Br 0.208 0.492 0.222
O 0.185 0.285 0.516
O 0.120 0.737 0.466
O 0.229 0.977 0.671
O 0.972 0.558 0.644
O 0.700 0.534 0.399
O 0.942 0.149 0.379
O 0.681 0.552 0.476
O 0.918 0.157 0.301
O 0.596 0.951 0.500
O 0.769 0.668 0.654
O 0.518 0.955 0.428
O 0.147 0.904 0.625
O 0.684 0.229 0.620
O 0.532 0.330 0.663
O 0.296 0.343 0.455
O 0.097 0.752 0.388
O 0.481 0.675 0.028
O 0.937 0.763 0.028
O 0.184 0.412 0.019
O 0.374 0.031 0.019
Ca has 2 or 3 O at 2.27–2.52 Å; Ga has 3 O at 1.82–1.88 Å; O–O contacts of 1.21 Å.
Volume 20.74 Å³/atom. Energy +1.0 meV/atom.

S14, with 64 atoms in the cell that was calculated:
P1; a 8.378, b 11.010, c 15.965, α 93.0, β 101.2, γ 109.2
Ca 0.186 0.675 0.565
Ca 0.514 0.030 0.556
Ca 0.093 0.538 0.362
Ca 0.851 0.365 0.556
Ca 0.187 0.175 0.565
Ca 0.511 0.530 0.555
Ca 0.095 0.038 0.363
Ca 0.851 0.865 0.555
Ga 0.747 0.040 0.423
Ga 0.496 0.727 0.422
Ga 0.746 0.539 0.422
Ga 0.497 0.227 0.423
Br 0.729 0.511 0.273
Br 0.563 0.296 0.653
Br 0.222 0.945 0.644
Br 0.888 0.628 0.652
Br 0.376 0.675 0.273
Br 0.112 0.802 0.409
Br 0.734 0.015 0.274
Br 0.563 0.796 0.652
Br 0.222 0.446 0.644
Br 0.890 0.128 0.653
Br 0.377 0.172 0.274
Br 0.119 0.304 0.409
O 0.432 0.386 0.861
O 0.403 0.249 0.066
O 0.773 0.497 0.048
O 0.021 0.064 0.069
O 0.156 0.532 0.040
O 0.651 0.825 0.085
O 0.024 0.873 0.199
O 0.834 0.733 0.871
O 0.004 0.978 0.015
O 0.695 0.567 0.020
O 0.476 0.295 0.879
O 0.395 0.355 0.082
O 0.960 0.718 0.914
O 0.077 0.319 0.166
O 0.333 0.004 0.926
O 0.608 0.823 0.008
O 0.595 0.401 0.464
O 0.333 0.621 0.471
O 0.686 0.174 0.464
O 0.952 0.525 0.471
O 0.064 0.255 0.937
O 0.315 0.719 0.826
O 0.682 0.127 0.065
O 0.345 0.939 0.113
O 0.221 0.965 0.861
O 0.858 0.422 0.861
O 0.006 0.386 0.194
O 0.634 0.071 0.821
O 0.277 0.830 0.075
O 0.735 0.207 0.018
O 0.074 0.180 0.883
O 0.411 0.657 0.842
O 0.679 0.995 0.863
O 0.985 0.761 0.171
O 0.269 0.568 0.000
O 0.972 0.445 0.822
O 0.596 0.901 0.463
O 0.335 0.120 0.472
O 0.684 0.673 0.463
O 0.954 0.026 0.472
Ca has 2 or 3 O at 2.28–2.51 Å; Ga has 3 O at 1.82–1.88 Å; O–O contacts of 1.20–1.21 Å.
Volume 21.14 Å³/atom. Energy +1.0 meV/atom.
By those neighbours, the Ca polyhedra share corners and edges with one another and form sheets; the Ga polyhedra share corners with one another and form chains; no two Br share an anion. All the bonds between cations and anions together form isolated groups and sheets.

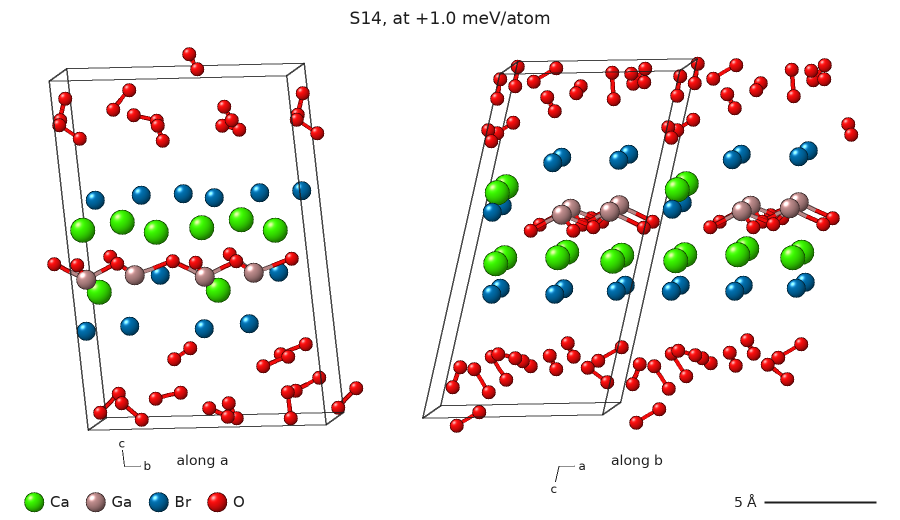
S14, at +1.0 meV/atom, seen along a (left) and along b (right), with its conventional cell outlined. The bonds of Ca are left out.

S15, with 64 atoms in the cell that was calculated:
P1; a 8.383, b 11.006, c 15.585, α 91.4, β 94.3, γ 109.1
Ca 0.390 0.068 0.425
Ca 0.062 0.261 0.434
Ca 0.425 0.486 0.628
Ca 0.723 0.427 0.434
Ca 0.390 0.568 0.425
Ca 0.061 0.761 0.434
Ca 0.425 0.986 0.628
Ca 0.723 0.926 0.434
Ga 0.790 0.159 0.567
Ga 0.039 0.471 0.568
Ga 0.790 0.659 0.568
Ga 0.040 0.971 0.568
Br 0.117 0.484 0.717
Br 0.377 0.318 0.346
Br 0.712 0.166 0.338
Br 0.038 0.998 0.338
Br 0.762 0.146 0.716
Br 0.416 0.238 0.582
Br 0.118 0.983 0.717
Br 0.377 0.818 0.346
Br 0.713 0.667 0.338
Br 0.038 0.498 0.338
Br 0.762 0.645 0.716
Br 0.417 0.738 0.582
O 0.415 0.344 0.007
O 0.956 0.274 0.128
O 0.455 0.382 0.795
O 0.123 0.231 0.867
O 0.934 0.500 0.973
O 0.441 0.100 0.129
O 0.591 0.108 0.940
O 0.661 0.398 0.180
O 0.032 0.276 0.904
O 0.557 0.340 0.831
O 0.309 0.314 0.058
O 0.042 0.239 0.181
O 0.746 0.474 0.133
O 0.680 0.201 0.983
O 0.041 0.030 0.014
O 0.331 0.062 0.177
O 0.952 0.094 0.527
O 0.216 0.444 0.519
O 0.863 0.322 0.526
O 0.597 0.039 0.519
O 0.420 0.823 0.006
O 0.966 0.786 0.132
O 0.465 0.881 0.798
O 0.126 0.735 0.866
O 0.910 0.993 0.969
O 0.438 0.597 0.128
O 0.624 0.608 0.930
O 0.659 0.896 0.181
O 0.038 0.782 0.904
O 0.579 0.853 0.834
O 0.315 0.819 0.055
O 0.043 0.739 0.181
O 0.742 0.975 0.136
O 0.691 0.690 0.986
O 0.070 0.529 0.014
O 0.333 0.562 0.179
O 0.952 0.594 0.527
O 0.216 0.944 0.519
O 0.863 0.822 0.527
O 0.597 0.539 0.519
Ca has 2 or 3 O at 2.28–2.51 Å; Ga has 3 O at 1.82–1.88 Å; O–O contacts of 1.20–1.21 Å.
Volume 21.15 Å³/atom. Energy +1.1 meV/atom.
By those neighbours, the Ca polyhedra share corners and edges with one another and form sheets; the Ga polyhedra share corners with one another and form chains; no two Br share an anion. All the bonds between cations and anions together form isolated groups and sheets.

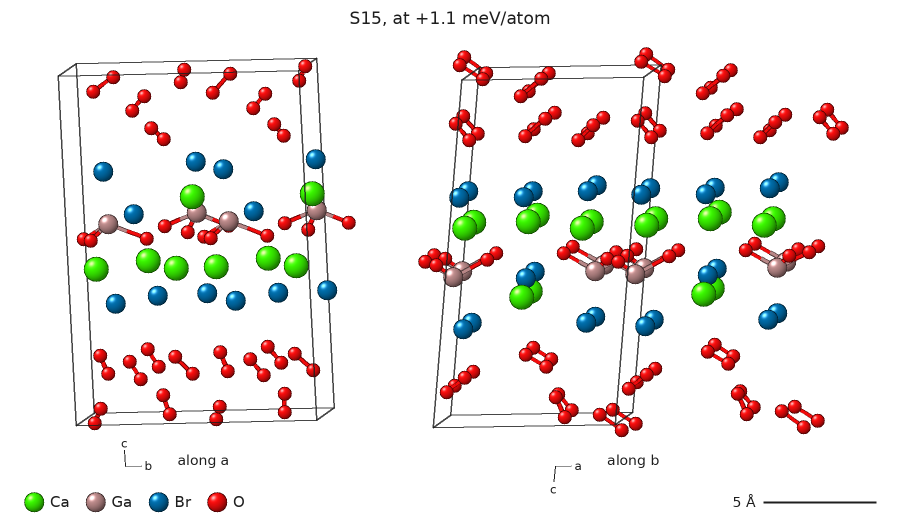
S15, at +1.1 meV/atom, seen along a (left) and along b (right), with its conventional cell outlined. The bonds of Ca are left out.

S16, with 32 atoms in the cell that was calculated:
P1; a 5.505, b 8.383, c 15.682, α 79.6, β 86.4, γ 70.9
Ca 0.636 0.624 0.430
Ca 0.020 0.951 0.439
Ca 0.438 0.556 0.634
Ca 0.351 0.290 0.439
Ga 0.793 0.201 0.573
Ga 0.418 0.952 0.573
Br 0.415 0.849 0.723
Br 0.147 0.651 0.350
Br 0.847 0.317 0.341
Br 0.511 0.990 0.342
Br 0.739 0.204 0.723
Br 0.950 0.572 0.587
O 0.361 0.574 0.978
O 0.061 0.029 0.179
O 0.204 0.502 0.801
O 0.777 0.741 0.920
O 0.451 0.132 0.945
O 0.771 0.648 0.133
O 0.864 0.268 0.992
O 0.465 0.286 0.141
O 0.886 0.833 0.878
O 0.043 0.436 0.826
O 0.289 0.684 0.022
O 0.982 0.951 0.137
O 0.331 0.391 0.182
O 0.947 0.352 0.031
O 0.473 0.038 0.014
O 0.603 0.721 0.179
O 0.670 0.046 0.532
O 0.372 0.783 0.524
O 0.126 0.135 0.532
O 0.562 0.402 0.524
Ca has 2 or 3 O at 2.28–2.51 Å; Ga has 3 O at 1.82–1.88 Å; O–O contacts of 1.20–1.21 Å.
Volume 21.03 Å³/atom. Energy +1.2 meV/atom.

S17, with 32 atoms in the cell that was calculated:
P1; a 5.508, b 8.384, c 15.288, α 85.8, β 87.0, γ 71.0
Ca 0.405 0.520 0.078
Ca 0.691 0.852 0.067
Ca 0.618 0.544 0.871
Ca 0.022 0.192 0.067
Ga 0.634 0.162 0.932
Ga 0.257 0.912 0.932
Br 0.885 0.511 0.159
Br 0.318 0.875 0.780
Br 0.186 0.848 0.166
Br 0.524 0.173 0.166
Br 0.103 0.536 0.920
Br 0.646 0.233 0.780
O 0.812 0.045 0.561
O 0.299 0.307 0.575
O 0.669 0.819 0.328
O 0.738 0.885 0.385
O 0.341 0.781 0.528
O 0.815 0.505 0.443
O 0.228 0.688 0.509
O 0.769 0.391 0.485
O 0.804 0.575 0.639
O 0.996 0.166 0.329
O 0.901 0.569 0.708
O 0.138 0.082 0.385
O 0.360 0.503 0.324
O 0.367 0.376 0.368
O 0.737 0.936 0.598
O 0.209 0.204 0.610
O 0.922 0.988 0.973
O 0.378 0.076 0.973
O 0.485 0.722 0.982
O 0.676 0.341 0.982
Ca has 2 or 3 O at 2.27–2.52 Å; Ga has 3 O at 1.82–1.88 Å; O–O contacts of 1.21 Å.
Volume 20.79 Å³/atom. Energy +1.2 meV/atom.

S18, with 64 atoms in the cell that was calculated:
P1; a 5.514, b 8.380, c 30.475, α 95.4, β 90.7, γ 109.1
Ca 0.499 0.128 0.211
Ca 0.215 0.461 0.215
Ca 0.331 0.170 0.314
Ca 0.884 0.800 0.216
Ca 0.997 0.130 0.710
Ca 0.713 0.462 0.715
Ca 0.829 0.171 0.814
Ca 0.382 0.802 0.715
Ga 0.302 0.782 0.284
Ga 0.678 0.533 0.284
Ga 0.800 0.784 0.783
Ga 0.176 0.534 0.783
Br 0.321 0.865 0.360
Br 0.000 0.113 0.170
Br 0.360 0.774 0.166
Br 0.697 0.448 0.166
Br 0.645 0.510 0.360
Br 0.837 0.160 0.291
Br 0.819 0.867 0.860
Br 0.498 0.114 0.670
Br 0.857 0.775 0.665
Br 0.195 0.449 0.666
Br 0.144 0.511 0.859
Br 0.335 0.162 0.790
O 0.433 0.914 0.484
O 0.171 0.369 0.082
O 0.213 0.501 0.474
O 0.965 0.142 0.402
O 0.625 0.212 0.032
O 0.321 0.716 0.981
O 0.484 0.234 0.441
O 0.847 0.764 0.088
O 0.918 0.045 0.430
O 0.204 0.541 0.437
O 0.026 0.015 0.017
O 0.318 0.471 0.061
O 0.902 0.656 0.065
O 0.647 0.324 0.468
O 0.587 0.154 0.067
O 0.403 0.799 0.016
O 0.003 0.605 0.263
O 0.439 0.338 0.259
O 0.548 0.694 0.263
O 0.249 0.957 0.259
O 0.939 0.917 0.985
O 0.667 0.366 0.581
O 0.716 0.504 0.974
O 0.469 0.146 0.902
O 0.113 0.208 0.533
O 0.817 0.712 0.477
O 0.988 0.235 0.941
O 0.338 0.765 0.587
O 0.420 0.049 0.930
O 0.707 0.549 0.937
O 0.517 0.011 0.516
O 0.815 0.471 0.561
O 0.402 0.659 0.565
O 0.150 0.328 0.967
O 0.079 0.144 0.567
O 0.893 0.793 0.513
O 0.502 0.606 0.762
O 0.938 0.340 0.758
O 0.046 0.695 0.762
O 0.747 0.959 0.758
Ca has 2 or 3 O at 2.27–2.51 Å; Ga has 3 O at 1.82–1.88 Å; O–O contacts of 1.21 Å.
Volume 20.68 Å³/atom. Energy +1.3 meV/atom.

S35, with 32 atoms in the cell that was calculated:
P1; a 5.504, b 8.378, c 16.235, α 97.2, β 99.6, γ 109.1
Ca 0.126 0.054 0.561
Ca 0.795 0.393 0.561
Ca 0.576 0.649 0.370
Ca 0.517 0.728 0.571
Ga 0.261 0.297 0.430
Ga 0.636 0.047 0.430
Br 0.211 0.294 0.282
Br 0.703 0.098 0.657
Br 0.059 0.758 0.649
Br 0.366 0.424 0.657
Br 0.532 0.936 0.282
Br 0.095 0.667 0.416
O 0.171 0.743 0.990
O 0.295 0.120 0.824
O 0.545 0.161 0.121
O 0.722 0.588 0.203
O 0.949 0.311 0.012
O 0.624 0.740 0.868
O 0.738 0.843 0.073
O 0.996 0.513 0.808
O 0.903 0.573 0.174
O 0.423 0.230 0.079
O 0.222 0.865 0.956
O 0.295 0.240 0.874
O 0.845 0.426 0.845
O 0.946 0.941 0.117
O 0.835 0.167 0.971
O 0.653 0.837 0.819
O 0.412 0.144 0.470
O 0.716 0.882 0.478
O 0.956 0.233 0.470
O 0.526 0.501 0.478
Ca has 2 or 3 O at 2.27–2.51 Å; Ga has 3 O at 1.82–1.88 Å; O–O contacts of 1.20–1.21 Å.
Volume 21.38 Å³/atom. Energy +2.0 meV/atom.
By those neighbours, the Ca polyhedra share corners and edges with one another and form sheets; the Ga polyhedra share corners with one another and form chains; no two Br share an anion. All the bonds between cations and anions together form isolated groups and sheets.

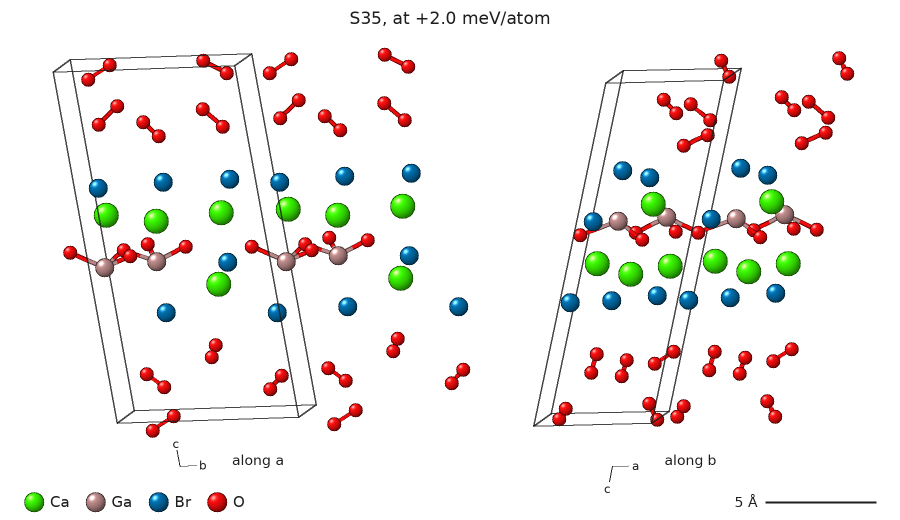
S35, at +2.0 meV/atom, seen along a (left) and along b (right), with its conventional cell outlined. The bonds of Ca are left out.

S36, with 32 atoms in the cell that was calculated:
P1; a 5.499, b 8.378, c 16.092, α 99.7, β 90.1, γ 108.9
Ca 0.344 0.591 0.576
Ca 0.959 0.918 0.567
Ca 0.503 0.518 0.377
Ca 0.627 0.256 0.567
Ga 0.159 0.165 0.436
Ga 0.535 0.915 0.436
Br 0.514 0.810 0.290
Br 0.848 0.618 0.653
Br 0.150 0.285 0.662
Br 0.488 0.960 0.662
Br 0.181 0.165 0.290
Br 0.002 0.538 0.421
O 0.720 0.636 0.001
O 0.931 0.065 0.864
O 0.685 0.441 0.203
O 0.298 0.770 0.084
O 0.594 0.127 0.016
O 0.232 0.649 0.864
O 0.217 0.343 0.043
O 0.497 0.315 0.858
O 0.193 0.868 0.117
O 0.877 0.501 0.168
O 0.783 0.763 0.969
O 0.002 0.963 0.817
O 0.700 0.371 0.827
O 0.115 0.398 0.993
O 0.430 0.033 0.964
O 0.395 0.690 0.815
O 0.290 0.010 0.476
O 0.590 0.748 0.484
O 0.835 0.099 0.477
O 0.399 0.367 0.484
Ca has 2 or 3 O at 2.28–2.51 Å; Ga has 3 O at 1.82–1.88 Å; O–O contacts of 1.20–1.21 Å.
Volume 21.56 Å³/atom. Energy +2.1 meV/atom.
By those neighbours, the Ca polyhedra share corners and edges with one another and form sheets; the Ga polyhedra share corners with one another and form chains; no two Br share an anion. All the bonds between cations and anions together form isolated groups and sheets.

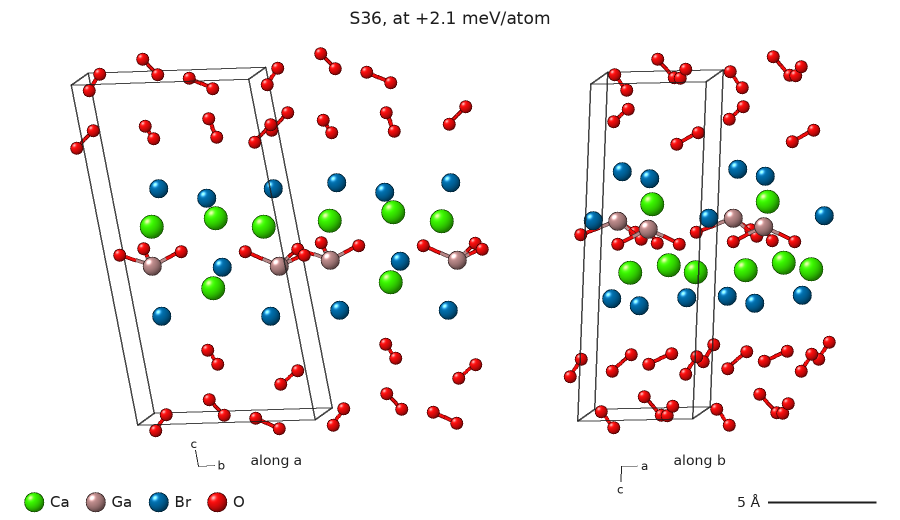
S36, at +2.1 meV/atom, seen along a (left) and along b (right), with its conventional cell outlined. The bonds of Ca are left out.

S46, with 32 atoms in the cell that was calculated:
P1; a 5.503, b 8.382, c 16.139, α 79.4, β 81.9, γ 70.9
Ca 0.864 0.903 0.074
Ca 0.824 0.628 0.884
Ca 0.577 0.569 0.083
Ca 0.196 0.241 0.073
Ga 0.831 0.236 0.942
Ga 0.456 0.986 0.942
Br 0.343 0.881 0.168
Br 0.681 0.206 0.169
Br 0.552 0.976 0.796
Br 0.047 0.545 0.160
Br 0.302 0.615 0.927
Br 0.877 0.334 0.796
O 0.169 0.112 0.608
O 0.984 0.502 0.525
O 0.044 0.215 0.407
O 0.445 0.408 0.366
O 0.498 0.356 0.632
O 0.606 0.037 0.459
O 0.563 0.318 0.562
O 0.761 0.946 0.507
O 0.408 0.712 0.466
O 0.788 0.825 0.315
O 0.337 0.750 0.536
O 0.958 0.731 0.357
O 0.114 0.139 0.347
O 0.554 0.500 0.321
O 0.052 0.020 0.647
O 0.917 0.551 0.593
O 0.113 0.054 0.982
O 0.569 0.144 0.982
O 0.673 0.787 0.991
O 0.864 0.406 0.991
Ca has 2 or 3 O at 2.27–2.51 Å; Ga has 3 O at 1.82–1.88 Å; O–O contacts of 1.21 Å.
Volume 21.52 Å³/atom. Energy +2.6 meV/atom.
By those neighbours, the Ca polyhedra share corners and edges with one another and form sheets; the Ga polyhedra share corners with one another and form chains; no two Br share an anion. All the bonds between cations and anions together form isolated groups and sheets.

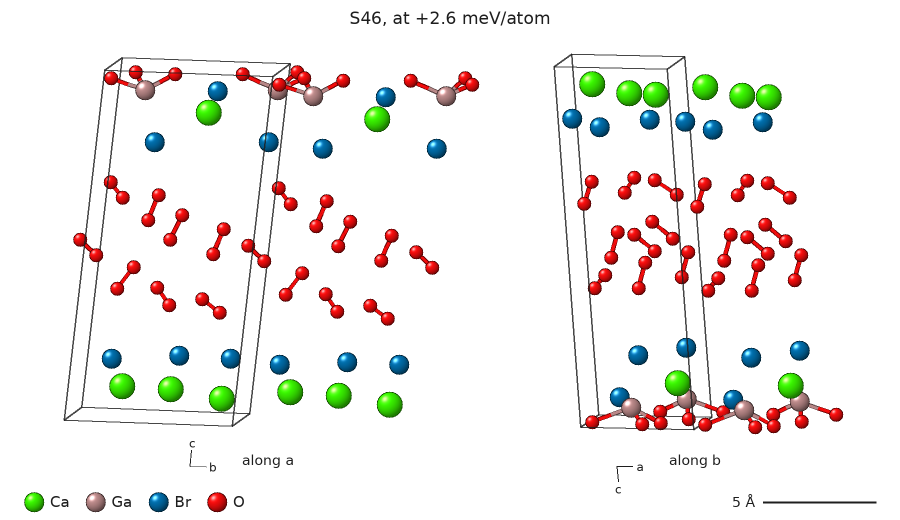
S46, at +2.6 meV/atom, seen along a (left) and along b (right), with its conventional cell outlined. The bonds of Ca are left out.

S53, with 32 atoms in the cell that was calculated:
P1; a 5.498, b 8.378, c 16.433, α 100.7, β 95.6, γ 109.1
Ca 0.098 0.055 0.429
Ca 0.818 0.391 0.438
Ca 0.008 0.150 0.626
Ca 0.486 0.729 0.439
Ga 0.954 0.747 0.569
Ga 0.330 0.497 0.569
Br 0.021 0.870 0.714
Br 0.567 0.019 0.353
Br 0.926 0.677 0.344
Br 0.265 0.353 0.344
Br 0.348 0.513 0.714
Br 0.495 0.128 0.584
O 0.583 0.805 0.025
O 0.718 0.267 0.190
O 0.067 0.621 0.892
O 0.600 0.939 0.861
O 0.030 0.233 0.029
O 0.955 0.939 0.201
O 0.463 0.423 0.915
O 0.316 0.615 0.170
O 0.525 0.054 0.890
O 0.991 0.740 0.912
O 0.504 0.918 0.055
O 0.591 0.313 0.142
O 0.124 0.607 0.124
O 0.594 0.437 0.981
O 0.101 0.122 0.993
O 0.108 0.997 0.157
O 0.641 0.558 0.529
O 0.074 0.290 0.520
O 0.186 0.648 0.529
O 0.884 0.909 0.520
Ca has 2 or 3 O at 2.27–2.51 Å; Ga has 3 O at 1.82–1.87 Å; O–O contacts of 1.21 Å.
Volume 21.65 Å³/atom. Energy +2.8 meV/atom.
By those neighbours, the Ca polyhedra share corners and edges with one another and form sheets; the Ga polyhedra share corners with one another and form chains; no two Br share an anion. All the bonds between cations and anions together form isolated groups and sheets.

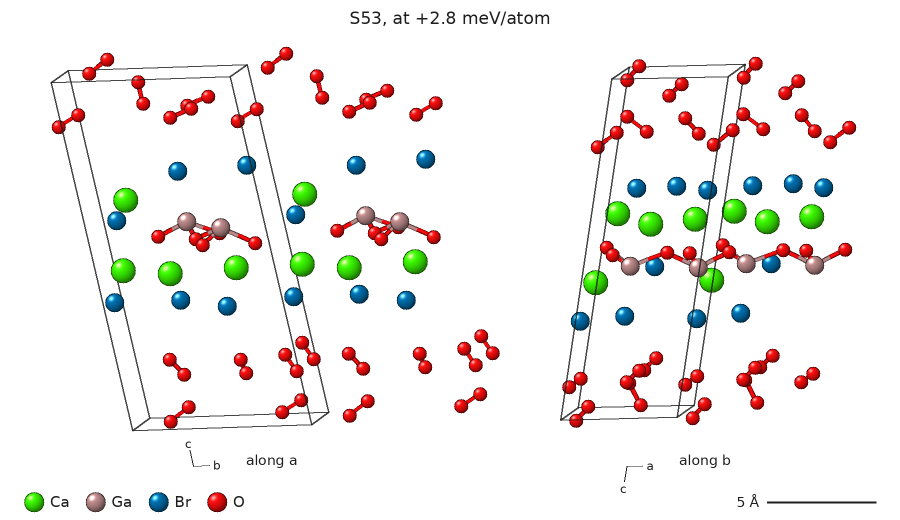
S53, at +2.8 meV/atom, seen along a (left) and along b (right), with its conventional cell outlined. The bonds of Ca are left out.

S66, with 32 atoms in the cell that was calculated:
P1; a 4.011, b 7.464, c 22.515, α 82.5, β 86.0, γ 89.9
Ca 0.513 0.653 0.148
Ca 0.119 0.752 0.871
Ca 0.617 0.336 0.877
Ca 0.014 0.068 0.142
Ga 0.074 0.342 0.987
Ga 0.557 0.063 0.032
Br 0.491 0.278 0.197
Br 0.138 0.127 0.822
Br 0.650 0.661 0.792
Br 0.983 0.744 0.227
Br 0.586 0.850 0.956
Br 0.045 0.556 0.063
O 0.753 0.190 0.452
O 0.469 0.481 0.343
O 0.733 0.036 0.334
O 0.700 0.652 0.459
O 0.206 0.396 0.535
O 0.899 0.759 0.591
O 0.165 0.441 0.686
O 0.688 0.074 0.682
O 0.241 0.376 0.358
O 0.558 0.074 0.475
O 0.948 0.704 0.428
O 0.467 0.958 0.344
O 0.096 0.851 0.558
O 0.976 0.322 0.566
O 0.464 0.058 0.650
O 0.425 0.492 0.659
O 0.575 0.288 0.984
O 0.528 0.945 0.108
O 0.056 0.117 0.035
O 0.103 0.459 0.911
Ca has 1 or 3 O at 2.25–2.38 Å; Ga has 4 O at 1.82–2.05 Å; O–O contacts of 1.21 Å.
Volume 20.83 Å³/atom. Energy +9.0 meV/atom.
By those neighbours, the Ca polyhedra share corners with one another and form chains; the Ga polyhedra share corners and edges with one another and form chains; no two Br share an anion. All the bonds between cations and anions together form isolated groups and chains.

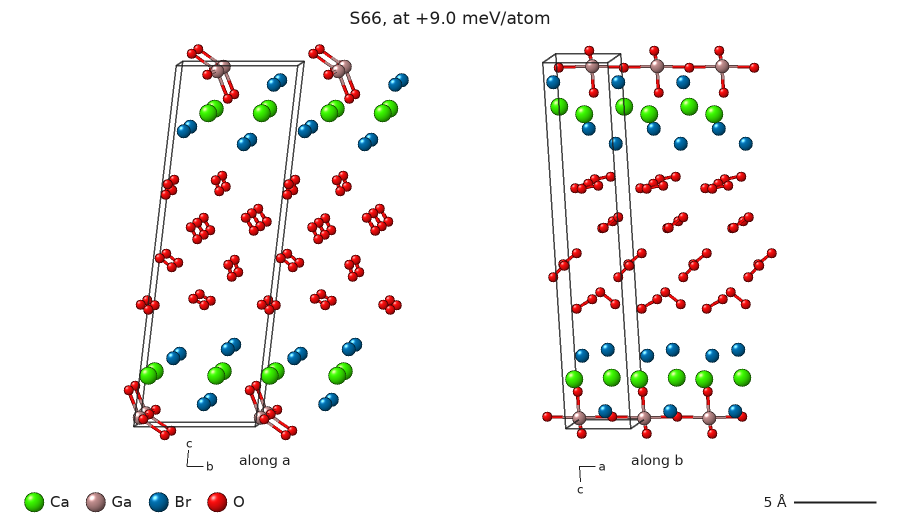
S66, at +9.0 meV/atom, seen along a (left) and along b (right), with its conventional cell outlined. The bonds of Ca are left out.

S69, with 32 atoms in the cell that was calculated:
P1; a 4.006, b 7.440, c 22.999, α 82.4, β 87.7, γ 89.9
Ca 0.598 0.515 0.862
Ca 0.036 0.414 0.135
Ca 0.537 0.831 0.128
Ca 0.097 0.099 0.869
Ga 0.062 0.823 0.020
Ga 0.572 0.105 0.977
Br 0.611 0.890 0.815
Br 0.023 0.038 0.183
Br 0.518 0.506 0.212
Br 0.116 0.424 0.785
Br 0.555 0.316 0.052
Br 0.079 0.610 0.946
O 0.095 0.483 0.545
O 0.874 0.919 0.558
O 0.203 0.878 0.678
O 0.634 0.546 0.649
O 0.667 0.720 0.449
O 0.956 0.134 0.423
O 0.979 0.564 0.337
O 0.472 0.932 0.322
O 0.707 0.047 0.568
O 0.252 0.377 0.520
O 0.596 0.384 0.652
O 0.139 0.036 0.681
O 0.721 0.228 0.433
O 0.423 0.808 0.459
O 0.478 0.096 0.316
O 0.214 0.533 0.368
O 0.561 0.878 0.023
O 0.589 0.222 0.902
O 0.073 0.050 0.974
O 0.045 0.707 0.095
Ca has 1 or 3 O at 2.25–2.38 Å; Ga has 4 O at 1.82–2.05 Å; O–O contacts of 1.21 Å.
Volume 21.22 Å³/atom. Energy +9.7 meV/atom.
By those neighbours, the Ca polyhedra share corners with one another and form chains; the Ga polyhedra share corners and edges with one another and form chains; no two Br share an anion. All the bonds between cations and anions together form isolated groups and chains.

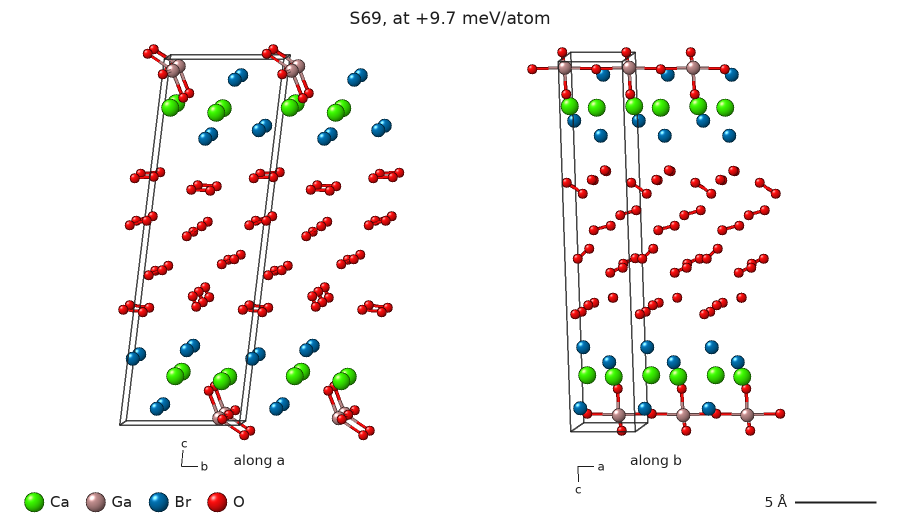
S69, at +9.7 meV/atom, seen along a (left) and along b (right), with its conventional cell outlined. The bonds of Ca are left out.

The lowest state's formation energy from the elements is -1.176 eV per atom. It lies at +46.7 meV/atom against the lowest mixture of the competing phases that were tried. At 0 K in this potential, Ca2GaBr3O10 is unstable against decomposition into CaBr2, CaGaBrO2 and O2. In this potential, at 100, 200, 300 and 450 K Ca2GaBr3O10 is unstable, and would split into CaBr2, CaGaBrO2 and O2 gas; at 600, 750 and 900 K it is unstable, and would split into CaBr2, CaGa2O4 and O2 gas.
